# The orderings of BaMgZnCd2O5 on framework F1

The nominal charges in BaMgZnCd2O5 are Ba +2, Mg +2, Zn +2, Cd +2 and O -2. This lists ways in which its elements can be arranged on one framework, each relaxed, atoms and cell together. These energies come from a learned interatomic potential, not from DFT, and are for static structures at zero pressure.

Framework F1 was taken from state S2. In its cell of 40 atoms, Mg, Zn and Cd share sites, which gives 900900 arrangements. With the shared sites taken as alike it has space group P21/m, and 8 symmetry operations map the cell on itself. 2412 distinct ones were relaxed. A lattice cluster expansion proposed most of them, by importance sampling, but every energy is the potential's own.

The mean cell, in Å and degrees: a 5.630, b 5.630, c 17.678, α 86.6, β 86.7, γ 104.4
Its other atoms, in fractional coordinates:
Ba 0.568 0.809 0.253
Ba 0.440 0.182 0.747
Ba 0.067 0.310 0.253
Ba 0.941 0.682 0.747
O 0.739 0.978 0.554
O 0.217 0.964 0.623
O 0.787 0.029 0.377
O 0.270 0.010 0.448
O 0.849 0.086 0.128
O 0.567 0.309 0.253
O 0.646 0.888 0.936
O 0.362 0.102 0.062
O 0.441 0.683 0.746
O 0.162 0.905 0.871
O 0.237 0.482 0.553
O 0.724 0.463 0.623
O 0.287 0.530 0.377
O 0.769 0.515 0.449
O 0.346 0.595 0.128
O 0.068 0.811 0.252
O 0.142 0.382 0.935
O 0.866 0.611 0.063
O 0.940 0.183 0.748
O 0.660 0.398 0.872
The shared sites:
1 0.470 0.712 0.628
2 0.489 0.232 0.548
3 0.518 0.761 0.453
4 0.537 0.280 0.372
5 0.596 0.339 0.133
6 0.615 0.858 0.056
7 0.392 0.134 0.942
8 0.411 0.653 0.867
9 0.969 0.211 0.629
10 0.989 0.731 0.550
11 0.019 0.261 0.453
12 0.039 0.781 0.372
13 0.097 0.840 0.132
14 0.115 0.357 0.056
15 0.893 0.635 0.943
16 0.910 0.153 0.867

Each line gives the elements on the shared sites in that order, the space group before relaxing if it isn't P1, the number of arrangements that symmetry makes the same as this one, the relaxed volume in Å³/atom, and the energy in meV per atom above the lowest state of BaMgZnCd2O5 that the search found. These are the 100 lowest of the 2412, in no order.

Mg Zn Zn Mg Cd Cd Cd Cd Mg Zn Zn Mg Cd Cd Cd Cd, P21/m, ×1, 13.42, +1.2
Mg Zn Mg Zn Cd Cd Mg Cd Cd Zn Zn Mg Cd Cd Cd Cd, ×8, 13.41, +14.1
Mg Cd Cd Cd Mg Zn Zn Cd Cd Cd Cd Cd Mg Mg Zn Zn, Cm, ×4, 13.42, +12.7
Mg Zn Zn Mg Cd Cd Cd Cd Zn Zn Mg Mg Cd Cd Cd Cd, Cm, ×4, 13.43, +1.4
Zn Mg Zn Mg Cd Cd Cd Cd Cd Zn Mg Mg Cd Cd Cd Zn, ×8, 13.43, +11.2
Cd Cd Cd Cd Mg Zn Zn Mg Cd Cd Cd Mg Cd Zn Zn Mg, Cm, ×4, 13.41, +11.1
Cd Cd Cd Cd Zn Mg Mg Zn Cd Cd Cd Cd Mg Mg Zn Zn, Cm, ×4, 13.40, +4.3
Cd Cd Cd Cd Mg Mg Mg Zn Cd Cd Cd Zn Cd Zn Zn Mg, ×8, 13.42, +10.0
Cd Cd Cd Cd Zn Zn Mg Mg Cd Cd Cd Cd Zn Zn Mg Mg, Amm2, ×2, 13.41, +3.9
Mg Mg Zn Cd Cd Cd Mg Cd Zn Zn Zn Mg Cd Cd Cd Cd, ×8, 13.40, +13.1
Zn Mg Mg Cd Cd Cd Cd Cd Zn Zn Zn Mg Cd Cd Mg Cd, ×8, 13.39, +14.0
Cd Cd Cd Cd Mg Zn Zn Mg Zn Cd Cd Cd Zn Mg Mg Cd, ×8, 13.42, +9.9
Cd Cd Cd Cd Zn Zn Mg Zn Cd Cd Cd Cd Zn Mg Mg Mg, Cm, ×4, 13.40, +4.3
Zn Zn Zn Zn Cd Cd Cd Cd Mg Mg Mg Mg Cd Cd Cd Cd, P-1, ×4, 13.42, +1.7
Cd Cd Cd Cd Mg Mg Mg Zn Zn Cd Cd Cd Zn Zn Mg Cd, ×8, 13.43, +12.3
Cd Cd Cd Cd Mg Zn Mg Zn Cd Cd Cd Cd Mg Zn Zn Mg, ×8, 13.40, +1.6
Cd Zn Mg Mg Cd Cd Cd Zn Mg Zn Zn Mg Cd Cd Cd Cd, Cm, ×4, 13.42, +9.9
Cd Cd Cd Cd Zn Mg Zn Mg Cd Cd Cd Cd Zn Zn Mg Mg, ×8, 13.40, +2.8
Zn Zn Mg Zn Cd Cd Cd Cd Mg Zn Mg Mg Cd Cd Cd Cd, ×8, 13.43, +3.1
Mg Cd Cd Cd Mg Zn Mg Cd Cd Cd Cd Cd Zn Zn Zn Mg, ×8, 13.42, +11.2
Mg Zn Mg Mg Cd Cd Cd Cd Zn Zn Zn Cd Cd Mg Cd Cd, ×8, 13.42, +14.1
Cd Cd Cd Cd Mg Zn Zn Mg Cd Cd Cd Zn Cd Zn Mg Mg, Cm, ×4, 13.42, +9.9
Zn Zn Mg Mg Cd Cd Cd Cd Zn Zn Mg Mg Cd Cd Cd Cd, Amm2, ×2, 13.41, +3.9
Cd Cd Cd Cd Zn Mg Zn Zn Cd Cd Cd Cd Zn Mg Mg Mg, ×8, 13.40, +4.2
Mg Mg Zn Cd Zn Cd Cd Cd Mg Mg Zn Zn Cd Cd Cd Cd, Cm, ×4, 13.43, +12.6
Mg Mg Mg Zn Cd Cd Cd Cd Zn Zn Zn Mg Cd Cd Cd Cd, ×8, 13.43, +1.7
Zn Zn Zn Cd Cd Cd Cd Cd Mg Zn Mg Mg Cd Cd Mg Cd, ×8, 13.41, +13.2
Zn Cd Cd Cd Mg Mg Mg Mg Cd Cd Cd Cd Zn Zn Cd Zn, ×8, 13.45, +14.0
Mg Mg Mg Zn Cd Cd Cd Zn Zn Cd Zn Mg Cd Cd Cd Cd, ×8, 13.45, +14.1
Cd Cd Cd Cd Zn Mg Zn Cd Cd Cd Mg Cd Zn Zn Mg Mg, ×8, 13.39, +14.0
Mg Mg Zn Cd Cd Cd Cd Cd Mg Zn Zn Mg Cd Cd Cd Zn, ×8, 13.43, +13.1
Zn Cd Cd Cd Cd Mg Mg Mg Cd Cd Cd Cd Mg Zn Zn Zn, ×8, 13.43, +13.1
Cd Cd Mg Cd Mg Mg Zn Zn Cd Cd Cd Cd Cd Zn Zn Mg, ×8, 13.41, +13.9
Cd Mg Mg Zn Cd Cd Cd Zn Mg Zn Zn Mg Cd Cd Cd Cd, ×8, 13.42, +9.9
Zn Cd Cd Cd Mg Mg Mg Cd Cd Cd Cd Cd Zn Zn Zn Mg, ×8, 13.42, +9.9
Cd Cd Cd Cd Mg Mg Zn Mg Zn Cd Cd Cd Cd Mg Zn Zn, ×8, 13.43, +14.3
Cd Cd Cd Cd Mg Zn Mg Zn Cd Cd Cd Cd Mg Zn Mg Zn, Amm2, ×2, 13.40, +3.7
Zn Mg Zn Cd Zn Cd Cd Cd Mg Mg Mg Zn Cd Cd Cd Cd, ×8, 13.42, +12.6
Zn Zn Mg Cd Cd Cd Cd Cd Mg Zn Zn Mg Cd Mg Cd Cd, ×8, 13.41, +13.7
Zn Mg Mg Zn Cd Cd Cd Cd Zn Zn Mg Mg Cd Cd Cd Cd, Cm, ×4, 13.41, +4.3
Mg Zn Mg Zn Cd Cd Cd Cd Cd Zn Mg Mg Cd Cd Cd Zn, ×8, 13.41, +11.2
Cd Zn Zn Zn Cd Mg Cd Cd Mg Mg Mg Zn Cd Cd Cd Cd, ×8, 13.40, +13.8
Zn Mg Mg Zn Cd Cd Cd Cd Mg Zn Zn Mg Cd Cd Cd Cd, P-1, ×4, 13.41, +1.9
Cd Mg Zn Mg Cd Mg Cd Cd Mg Zn Zn Zn Cd Cd Cd Cd, ×8, 13.41, +13.0
Cd Cd Cd Cd Zn Mg Zn Zn Cd Cd Cd Mg Cd Zn Mg Mg, ×8, 13.42, +12.7
Mg Mg Mg Zn Cd Cd Cd Cd Cd Zn Zn Zn Cd Cd Cd Mg, ×8, 13.41, +12.1
Cd Cd Cd Cd Zn Zn Mg Zn Cd Cd Cd Mg Cd Mg Zn Mg, ×8, 13.42, +12.8
Cd Cd Cd Cd Mg Zn Mg Zn Cd Mg Cd Cd Cd Mg Zn Zn, ×8, 13.40, +13.8
Cd Cd Cd Cd Mg Mg Mg Mg Cd Cd Cd Zn Cd Zn Zn Zn, ×8, 13.42, +10.0
Cd Cd Cd Mg Cd Zn Mg Mg Cd Cd Cd Cd Zn Zn Mg Zn, ×8, 13.42, +13.9
Cd Cd Cd Cd Mg Zn Zn Zn Cd Cd Cd Cd Zn Mg Mg Mg, ×8, 13.40, +2.0
Cd Zn Zn Mg Cd Cd Mg Cd Mg Zn Mg Zn Cd Cd Cd Cd, ×8, 13.41, +13.8
Mg Mg Zn Mg Cd Cd Cd Cd Zn Zn Zn Mg Cd Cd Cd Cd, ×8, 13.42, +1.4
Cd Cd Cd Cd Cd Zn Zn Mg Cd Cd Mg Cd Mg Zn Zn Mg, ×8, 13.41, +14.0
Cd Cd Cd Cd Zn Mg Mg Zn Cd Cd Cd Cd Mg Zn Zn Mg, P-1, ×4, 13.41, +1.9
Mg Zn Zn Zn Cd Cd Cd Cd Mg Mg Zn Mg Cd Cd Cd Cd, Cm, ×4, 13.43, +1.4
Zn Mg Zn Mg Cd Cd Cd Cd Zn Mg Zn Mg Cd Cd Cd Cd, Amm2, ×2, 13.40, +3.7
Mg Zn Zn Zn Zn Cd Cd Cd Cd Mg Mg Mg Cd Cd Cd Cd, ×8, 13.43, +13.4
Cd Cd Mg Cd Mg Zn Zn Zn Cd Cd Cd Cd Cd Mg Zn Mg, ×8, 13.40, +14.1
Mg Zn Zn Mg Cd Cd Cd Cd Cd Zn Mg Zn Cd Cd Mg Cd, ×8, 13.40, +14.1
Zn Mg Zn Mg Cd Cd Cd Cd Zn Mg Mg Zn Cd Cd Cd Cd, ×8, 13.40, +4.2
Cd Zn Mg Mg Cd Mg Cd Cd Zn Zn Zn Mg Cd Cd Cd Cd, Cm, ×4, 13.41, +14.0
Cd Cd Cd Cd Mg Zn Mg Mg Cd Cd Cd Cd Zn Zn Zn Mg, Cm, ×4, 13.40, +1.6
Cd Cd Cd Cd Zn Zn Zn Mg Cd Cd Cd Mg Cd Mg Zn Mg, ×8, 13.42, +12.5
Cd Cd Cd Cd Zn Zn Mg Zn Cd Cd Cd Cd Mg Zn Mg Mg, ×8, 13.40, +3.2
Cd Cd Cd Cd Mg Mg Mg Mg Zn Cd Cd Cd Cd Zn Zn Zn, ×8, 13.43, +13.4
Mg Mg Mg Zn Cd Cd Cd Cd Cd Zn Zn Mg Zn Cd Cd Cd, ×8, 13.44, +13.1
Cd Cd Cd Cd Zn Zn Mg Mg Cd Cd Cd Cd Mg Zn Zn Mg, Cm, ×4, 13.40, +1.6
Cd Cd Cd Cd Zn Mg Mg Zn Cd Cd Cd Cd Zn Mg Mg Zn, P21/m, ×1, 13.39, +6.2
Mg Mg Mg Zn Cd Cd Cd Cd Zn Mg Zn Zn Cd Cd Cd Cd, Cm, ×4, 13.41, +4.3
Cd Cd Cd Zn Cd Mg Mg Zn Cd Cd Cd Cd Mg Mg Zn Zn, Cm, ×4, 13.42, +11.7
Mg Zn Zn Mg Zn Cd Cd Cd Mg Zn Mg Cd Cd Cd Cd Cd, ×8, 13.44, +14.2
Cd Cd Cd Cd Zn Mg Zn Zn Cd Cd Cd Zn Mg Cd Mg Mg, ×8, 13.45, +14.1
Cd Mg Zn Zn Cd Cd Cd Mg Zn Zn Mg Mg Cd Cd Cd Cd, ×8, 13.43, +12.7
Zn Mg Zn Cd Zn Cd Cd Cd Mg Zn Mg Mg Cd Cd Cd Cd, ×8, 13.42, +9.9
Mg Zn Mg Zn Cd Cd Cd Cd Cd Mg Mg Zn Cd Cd Cd Zn, ×8, 13.41, +11.7
Zn Mg Mg Zn Cd Cd Cd Cd Zn Mg Mg Zn Cd Cd Cd Cd, P21/m, ×1, 13.39, +6.2
Cd Cd Cd Cd Mg Zn Zn Mg Mg Cd Cd Cd Zn Mg Zn Cd, ×8, 13.41, +11.3
Mg Cd Cd Cd Mg Zn Zn Cd Cd Cd Cd Cd Zn Zn Mg Mg, ×8, 13.42, +11.2
Cd Cd Cd Cd Mg Zn Zn Mg Cd Cd Cd Zn Zn Mg Mg Cd, ×8, 13.43, +13.4
Zn Zn Zn Cd Zn Cd Cd Cd Mg Mg Mg Mg Cd Cd Cd Cd, ×8, 13.42, +10.0
Cd Zn Zn Zn Cd Cd Cd Mg Zn Mg Mg Mg Cd Cd Cd Cd, ×8, 13.43, +12.7
Cd Cd Cd Cd Zn Mg Mg Zn Mg Cd Cd Cd Mg Zn Zn Cd, ×8, 13.42, +12.8
Cd Cd Mg Cd Mg Zn Zn Mg Cd Cd Cd Cd Mg Zn Zn Cd, Cm, ×4, 13.40, +13.3
Cd Cd Cd Cd Mg Zn Zn Mg Cd Cd Cd Cd Mg Zn Zn Mg, P21/m, ×1, 13.42, +1.1
Mg Zn Mg Zn Cd Cd Cd Cd Mg Mg Zn Zn Cd Cd Cd Cd, ×8, 13.41, +2.7
Zn Cd Cd Cd Mg Zn Zn Cd Cd Cd Cd Cd Mg Mg Zn Mg, Cm, ×4, 13.42, +9.9
Cd Cd Cd Zn Cd Mg Mg Zn Cd Cd Cd Cd Mg Zn Mg Zn, ×8, 13.41, +11.7
Zn Zn Zn Mg Cd Cd Cd Cd Zn Mg Mg Cd Mg Cd Cd Cd, ×8, 13.41, +12.0
Cd Cd Mg Cd Zn Zn Zn Cd Cd Cd Cd Cd Mg Mg Mg Zn, ×8, 13.40, +14.1
Zn Zn Mg Mg Cd Cd Cd Cd Zn Zn Mg Cd Mg Cd Cd Cd, Cm, ×4, 13.42, +13.0
Zn Mg Mg Mg Cd Cd Cd Cd Zn Zn Mg Cd Zn Cd Cd Cd, Cm, ×4, 13.42, +11.7
Cd Cd Cd Cd Mg Zn Zn Mg Cd Mg Cd Cd Cd Zn Zn Mg, Cm, ×4, 13.40, +13.1
Cd Cd Cd Cd Zn Mg Zn Mg Cd Cd Cd Cd Mg Zn Mg Zn, P-1, ×4, 13.41, +1.9
Cd Zn Zn Mg Cd Cd Cd Zn Mg Mg Mg Zn Cd Cd Cd Cd, ×8, 13.42, +10.0
Cd Cd Cd Cd Zn Mg Mg Mg Cd Cd Cd Zn Cd Zn Mg Zn, ×8, 13.42, +12.6
Cd Cd Cd Cd Mg Zn Mg Zn Cd Cd Cd Mg Cd Zn Zn Mg, ×8, 13.41, +11.3
Mg Zn Mg Mg Cd Cd Cd Cd Zn Zn Mg Cd Zn Cd Cd Cd, ×8, 13.42, +10.9
Cd Zn Zn Zn Cd Cd Cd Cd Zn Mg Mg Mg Cd Mg Cd Cd, ×8, 13.41, +14.3
Mg Mg Zn Mg Cd Cd Cd Zn Mg Zn Zn Cd Cd Cd Cd Cd, ×8, 13.43, +13.1

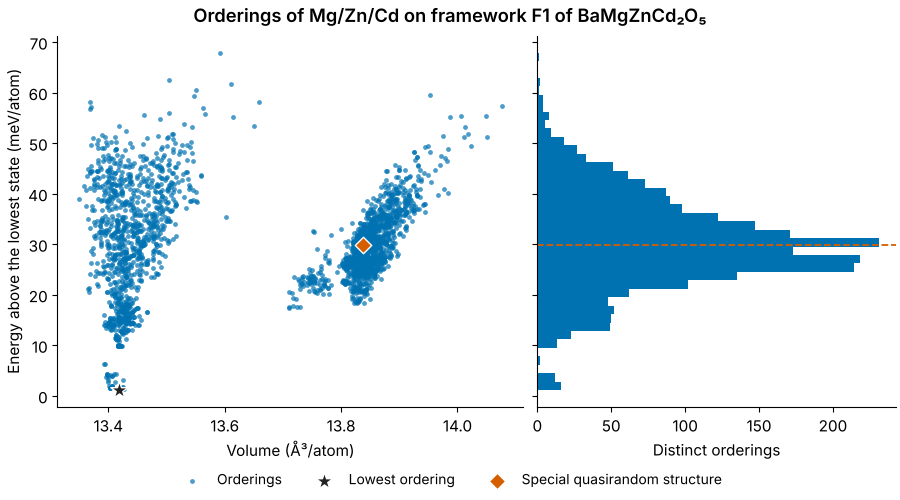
A sample of 2,412 orderings of Mg/Zn/Cd in the 40-atom cell of framework F1, weighted towards low energies, lies from +1.1 to +67.9 meV/atom once relaxed. The special quasirandom structure lies at +29.9.
